# Absorption with the atoms in motion: Ba5Eu2Se4O16, polymorph S1

The nominal charges in Ba5Eu2Se4O16 are Ba +2, Eu +3, Se +4 and O -2.

## Absorption with the atoms in motion, of Ba5Eu2Se4O16 in polymorph S1

Structure: S1 (P21), 54 atoms
Spins: collinear, with opposed sublattices (Eu↑, Eu↑, Eu↓, Eu↓), held fully ordered at every temperature; U − J: Eu 6.7 eV, from the calculation of the Hubbard U

Displacing a supercell's atoms lets light drive transitions that the static crystal forbids, by momentum or by symmetry, and it shifts and smears the allowed ones. So the independent-particle spectrum of the main supercell of 54 atoms, from the calculation of the gap against temperature, is compared at rest and as displaced for 300 K. Each is VASP's, in r²SCAN+rVV10+U at the held density, on a 3×3×2 mesh of 9 distinct wave vectors, with Gaussians of 0.1 eV. It is used up to 6.89 eV, within which the empty bands cover every transition. The density comes from one wave vector and the mesh need not have the crystal's symmetry, so directions that should be alike can differ a little.

### At rest

The least gap on the mesh is 2.9695 eV. VASP printed these diagonal components:

```
  frequency dependent IMAGINARY DIELECTRIC FUNCTION (independent particle, no local field effects) density-density
     E(ev)      X         Y         Z
    2.000000    0.000000    0.000000    0.000000
    2.100000    0.000000    0.000000    0.000000
    2.200000    0.000000    0.000000    0.000000
    2.300000    0.000000    0.000000    0.000000
    2.400000    0.000000    0.000000    0.000000
    2.500000    0.000000    0.000000    0.000000
    2.600000    0.000000    0.000000    0.000000
    2.700000    0.000000    0.000000    0.000000
    2.800000    0.000001    0.000000    0.000000
    2.900000    0.000040    0.000049    0.000008
    3.000000    0.000556    0.002648    0.000124
    3.100000    0.004286    0.024186    0.000785
    3.200000    0.028676    0.047909    0.001201
    3.300000    0.082597    0.113727    0.000867
    3.400000    0.092048    0.189349    0.001083
    3.500000    0.125152    0.164472    0.001031
    3.600000    0.153702    0.119093    0.002105
    3.700000    0.177033    0.126937    0.006585
    3.800000    0.263427    0.170778    0.014438
    3.900000    0.290607    0.159718    0.025470
    4.000000    0.237372    0.145568    0.056427
    4.100000    0.171867    0.148266    0.112101
    4.200000    0.137590    0.106489    0.123573
    4.300000    0.109207    0.095092    0.111081
    4.400000    0.098744    0.075139    0.091719
    4.500000    0.196147    0.082546    0.151036
    4.600000    0.501364    0.141343    0.400541
    4.700000    0.664705    0.212065    0.619135
    4.800000    0.554714    0.317457    0.741129
    4.900000    0.735041    0.606873    1.295543
    5.000000    1.163318    0.983050    1.939725
    5.100000    1.384233    1.440539    2.058998
    5.200000    1.408788    1.736092    1.978991
    5.300000    1.484145    2.035682    1.792560
    5.400000    1.841483    2.676187    1.733092
    5.500000    2.583063    3.296514    1.647084
    5.600000    3.122810    3.434273    1.725411
    5.700000    3.325777    3.498967    1.914838
    5.800000    3.648342    3.719713    2.197770
    5.900000    4.037643    3.640199    2.465035
    6.000000    4.124341    3.714611    2.666481
    6.100000    4.076685    3.886161    2.983876
    6.200000    3.959728    3.920665    2.836941
    6.300000    3.634488    3.714409    2.401079
    6.400000    3.650448    3.788696    2.503905
    6.500000    3.595165    3.687365    2.628938
    6.600000    3.283982    3.571797    2.571235
    6.700000    3.407825    3.588583    2.852577
    6.800000    3.586590    3.612052    3.327142
```

### At 300 K, pattern 1, forward

The least gap on the mesh is 2.6568 eV. VASP printed these diagonal components:

```
  frequency dependent IMAGINARY DIELECTRIC FUNCTION (independent particle, no local field effects) density-density
     E(ev)      X         Y         Z
    2.000000    0.000000    0.000000    0.000000
    2.100000    0.000000    0.000000    0.000000
    2.200000    0.000000    0.000000    0.000000
    2.300000    0.000000    0.000000    0.000000
    2.400000    0.000000    0.000000    0.000000
    2.500000    0.000002    0.000004    0.000000
    2.600000    0.000167    0.000163    0.000012
    2.700000    0.001935    0.001148    0.000087
    2.800000    0.009618    0.004632    0.000282
    2.900000    0.043817    0.017827    0.001444
    3.000000    0.068556    0.024104    0.002670
    3.100000    0.059028    0.025237    0.002555
    3.200000    0.039717    0.031946    0.003288
    3.300000    0.045877    0.047464    0.007051
    3.400000    0.060411    0.078647    0.012711
    3.500000    0.086760    0.121159    0.019671
    3.600000    0.127079    0.154082    0.028377
    3.700000    0.180958    0.177133    0.043964
    3.800000    0.239831    0.226852    0.071146
    3.900000    0.285172    0.227357    0.124547
    4.000000    0.261428    0.251598    0.165612
    4.100000    0.225018    0.251638    0.222187
    4.200000    0.246506    0.245759    0.288399
    4.300000    0.368491    0.256878    0.428438
    4.400000    0.469335    0.328787    0.628733
    4.500000    0.537715    0.440811    0.953470
    4.600000    0.624688    0.617250    1.308294
    4.700000    0.742073    0.864759    1.396451
    4.800000    0.891504    1.136613    1.448144
    4.900000    1.118843    1.455669    1.549814
    5.000000    1.379860    1.856995    1.692263
    5.100000    1.787614    2.221709    1.924157
    5.200000    2.188853    2.486227    1.882942
    5.300000    2.690867    2.869154    1.802750
    5.400000    2.851185    3.016482    1.794277
    5.500000    2.982727    3.289489    2.023675
    5.600000    2.929060    3.381898    2.182419
    5.700000    2.886256    3.542703    2.257274
    5.800000    3.026840    3.589923    2.294119
    5.900000    3.134039    3.803372    2.248380
    6.000000    3.294998    3.705486    2.216221
    6.100000    3.313482    3.340404    2.191139
    6.200000    3.423936    3.415182    2.264297
    6.300000    3.509704    3.623095    2.356854
    6.400000    3.443968    3.581487    2.476380
    6.500000    3.381217    3.623212    2.709298
    6.600000    3.391566    3.736137    2.901372
    6.700000    3.361438    3.766823    2.993261
    6.800000    3.347143    3.755669    3.027313
```

### At 300 K, pattern 1, reversed

The least gap on the mesh is 2.4026 eV. VASP printed these diagonal components:

```
  frequency dependent IMAGINARY DIELECTRIC FUNCTION (independent particle, no local field effects) density-density
     E(ev)      X         Y         Z
    2.000000    0.000000    0.000000    0.000000
    2.100000    0.000000    0.000000    0.000000
    2.200000    0.000000    0.000000    0.000000
    2.300000    0.000005    0.000000    0.000000
    2.400000    0.000115    0.000027    0.000009
    2.500000    0.000544    0.000674    0.000173
    2.600000    0.002310    0.004162    0.001962
    2.700000    0.008691    0.009148    0.003991
    2.800000    0.013448    0.012691    0.001306
    2.900000    0.028234    0.009526    0.000665
    3.000000    0.069750    0.015534    0.001341
    3.100000    0.126398    0.027962    0.002411
    3.200000    0.109128    0.030327    0.003321
    3.300000    0.121298    0.027673    0.005650
    3.400000    0.165803    0.043905    0.010105
    3.500000    0.178921    0.095273    0.016862
    3.600000    0.132944    0.171340    0.027788
    3.700000    0.085863    0.191731    0.032292
    3.800000    0.059884    0.195547    0.034337
    3.900000    0.074212    0.157911    0.044337
    4.000000    0.110886    0.136888    0.055280
    4.100000    0.121269    0.138786    0.066584
    4.200000    0.132730    0.135320    0.078328
    4.300000    0.211071    0.125753    0.121117
    4.400000    0.294696    0.124258    0.187963
    4.500000    0.357511    0.129626    0.283489
    4.600000    0.512508    0.156651    0.441001
    4.700000    0.783837    0.226109    0.802672
    4.800000    0.898286    0.423704    1.087171
    4.900000    1.135376    0.745406    1.250351
    5.000000    1.686570    1.126163    1.361733
    5.100000    1.891486    1.626248    1.665583
    5.200000    1.883494    2.132042    1.879537
    5.300000    2.053341    2.394380    1.738746
    5.400000    2.340016    2.742589    1.713025
    5.500000    2.886590    3.063739    1.866319
    5.600000    3.332362    3.169309    2.084666
    5.700000    3.525300    3.211780    2.179942
    5.800000    3.460459    3.287849    2.210156
    5.900000    3.436881    3.526785    2.362426
    6.000000    3.367728    3.646003    2.517605
    6.100000    3.448002    3.690316    2.566195
    6.200000    3.493227    3.641220    2.668589
    6.300000    3.527651    3.616556    2.803821
    6.400000    3.650598    3.627200    2.972741
    6.500000    3.733772    3.614035    3.079472
    6.600000    3.814309    3.775300    3.108049
    6.700000    3.843534    3.944979    3.124900
    6.800000    3.780123    3.967131    3.230640
```

### At 300 K, pattern 2, forward

The least gap on the mesh is 2.8310 eV. VASP printed these diagonal components:

```
  frequency dependent IMAGINARY DIELECTRIC FUNCTION (independent particle, no local field effects) density-density
     E(ev)      X         Y         Z
    2.000000    0.000000    0.000000    0.000000
    2.100000    0.000000    0.000000    0.000000
    2.200000    0.000000    0.000000    0.000000
    2.300000    0.000000    0.000000    0.000000
    2.400000    0.000000    0.000000    0.000000
    2.500000    0.000000    0.000000    0.000000
    2.600000    0.000001    0.000000    0.000000
    2.700000    0.000050    0.000010    0.000009
    2.800000    0.000599    0.000392    0.000090
    2.900000    0.003248    0.004320    0.000366
    3.000000    0.014541    0.019101    0.001264
    3.100000    0.047839    0.047187    0.003626
    3.200000    0.078005    0.081350    0.006452
    3.300000    0.092040    0.105682    0.008345
    3.400000    0.093118    0.105450    0.007671
    3.500000    0.113734    0.124888    0.007636
    3.600000    0.150355    0.144975    0.012220
    3.700000    0.190433    0.132388    0.023009
    3.800000    0.193207    0.126556    0.053802
    3.900000    0.205823    0.156950    0.086563
    4.000000    0.216341    0.170709    0.091737
    4.100000    0.188687    0.168094    0.081357
    4.200000    0.153737    0.139241    0.078311
    4.300000    0.140160    0.130635    0.094896
    4.400000    0.177766    0.172235    0.140590
    4.500000    0.246197    0.273509    0.209209
    4.600000    0.396329    0.412849    0.348212
    4.700000    0.701460    0.622913    0.601834
    4.800000    1.056521    1.021258    0.972809
    4.900000    1.343720    1.564419    1.247864
    5.000000    1.630650    1.963323    1.269399
    5.100000    1.939840    2.059206    1.416725
    5.200000    2.282609    2.343933    1.644001
    5.300000    2.426202    2.740170    1.769865
    5.400000    2.513932    3.029938    1.738623
    5.500000    2.783241    3.242428    1.846693
    5.600000    3.077171    3.324015    2.055873
    5.700000    3.374861    3.445748    2.257223
    5.800000    3.453893    3.454091    2.377737
    5.900000    3.462012    3.483968    2.482132
    6.000000    3.624602    3.699423    2.533022
    6.100000    3.678666    3.786782    2.542405
    6.200000    3.504515    3.688404    2.563434
    6.300000    3.307570    3.671027    2.672160
    6.400000    3.343411    3.483173    2.739162
    6.500000    3.452789    3.354549    2.750676
    6.600000    3.359221    3.528801    2.834528
    6.700000    3.228948    3.565212    2.878871
    6.800000    3.290173    3.549024    2.936170
```

### At 300 K, pattern 2, reversed

The least gap on the mesh is 2.5803 eV. VASP printed these diagonal components:

```
  frequency dependent IMAGINARY DIELECTRIC FUNCTION (independent particle, no local field effects) density-density
     E(ev)      X         Y         Z
    2.000000    0.000000    0.000000    0.000000
    2.100000    0.000000    0.000000    0.000000
    2.200000    0.000000    0.000000    0.000000
    2.300000    0.000000    0.000000    0.000000
    2.400000    0.000001    0.000003    0.000000
    2.500000    0.000076    0.000211    0.000001
    2.600000    0.000925    0.002547    0.000011
    2.700000    0.001702    0.007431    0.000024
    2.800000    0.001536    0.024237    0.000036
    2.900000    0.003419    0.039937    0.000620
    3.000000    0.008539    0.036572    0.005554
    3.100000    0.019306    0.032471    0.011696
    3.200000    0.045692    0.054843    0.010459
    3.300000    0.108593    0.122112    0.012941
    3.400000    0.229705    0.129002    0.017799
    3.500000    0.291364    0.158248    0.030393
    3.600000    0.316396    0.146319    0.066191
    3.700000    0.281903    0.112679    0.141824
    3.800000    0.261343    0.119280    0.210555
    3.900000    0.306081    0.156085    0.272162
    4.000000    0.331410    0.193197    0.389864
    4.100000    0.356389    0.210391    0.602946
    4.200000    0.377553    0.250033    0.912734
    4.300000    0.413945    0.315374    1.233163
    4.400000    0.482181    0.388309    1.481419
    4.500000    0.626884    0.478086    1.489541
    4.600000    0.833983    0.555970    1.612593
    4.700000    0.913718    0.614620    1.692119
    4.800000    1.041925    0.736971    1.627599
    4.900000    1.225460    1.037394    1.529696
    5.000000    1.375474    1.438749    1.662198
    5.100000    1.589302    1.706107    1.726584
    5.200000    1.769167    2.100341    1.642992
    5.300000    2.001204    2.442728    1.669130
    5.400000    2.373973    2.600248    1.895443
    5.500000    2.741002    2.849256    2.009624
    5.600000    2.930067    2.969331    2.030976
    5.700000    3.016816    3.188029    2.179761
    5.800000    3.250424    3.355210    2.317100
    5.900000    3.411624    3.439304    2.349864
    6.000000    3.682135    3.521552    2.453416
    6.100000    3.905338    3.770391    2.636587
    6.200000    3.841026    3.762692    2.687228
    6.300000    3.922057    3.700892    2.809485
    6.400000    3.998581    3.758415    3.022686
    6.500000    3.819988    3.813605    3.100716
    6.600000    3.663977    3.790095    3.201944
    6.700000    3.541475    3.860620    3.304600
    6.800000    3.487172    4.001579    3.257147
```

### The onset and the weight

VASP's data file has the same curves more finely. Averaged over the three directions, over steps of 0.02 eV, and over each pair of arrangements, they are:

```
E (eV), at rest, pattern 1, pattern 2
2.44 0.0000 0.0001 0.0000
2.46 0.0000 0.0001 0.0000
2.48 0.0000 0.0002 0.0000
2.50 0.0000 0.0002 0.0000
2.52 0.0000 0.0004 0.0001
2.54 0.0000 0.0005 0.0002
2.56 0.0000 0.0008 0.0003
2.58 0.0000 0.0011 0.0004
2.60 0.0000 0.0015 0.0006
2.62 0.0000 0.0019 0.0008
2.64 0.0000 0.0025 0.0010
2.66 0.0000 0.0030 0.0011
2.68 0.0000 0.0036 0.0013
2.70 0.0000 0.0042 0.0015
2.72 0.0000 0.0047 0.0018
2.74 0.0000 0.0052 0.0023
2.76 0.0000 0.0057 0.0029
2.78 0.0000 0.0063 0.0036
2.80 0.0000 0.0070 0.0045
2.82 0.0000 0.0081 0.0054
2.84 0.0000 0.0097 0.0062
2.86 0.0000 0.0117 0.0071
2.88 0.0000 0.0142 0.0079
2.90 0.0000 0.0169 0.0086
2.92 0.0001 0.0197 0.0095
2.94 0.0001 0.0224 0.0104
2.96 0.0003 0.0250 0.0114
2.98 0.0006 0.0277 0.0127
3.00 0.0011 0.0303 0.0143
3.02 0.0020 0.0331 0.0162
3.04 0.0032 0.0358 0.0186
3.06 0.0050 0.0381 0.0212
3.08 0.0072 0.0398 0.0240
3.10 0.0098 0.0405 0.0270
3.12 0.0126 0.0404 0.0301
3.14 0.0155 0.0396 0.0335
3.16 0.0186 0.0384 0.0371
3.18 0.0219 0.0372 0.0414
3.20 0.0260 0.0363 0.0462
3.22 0.0313 0.0360 0.0515
3.24 0.0381 0.0365 0.0574
3.26 0.0465 0.0377 0.0634
3.28 0.0560 0.0398 0.0693
3.30 0.0657 0.0426 0.0749
3.32 0.0747 0.0459 0.0800
3.34 0.0823 0.0496 0.0847
3.36 0.0879 0.0536 0.0889
3.38 0.0917 0.0577 0.0930
3.40 0.0941 0.0619 0.0971
3.42 0.0956 0.0664 0.1015
3.44 0.0966 0.0710 0.1063
3.46 0.0973 0.0760 0.1112
3.48 0.0974 0.0811 0.1162
3.50 0.0968 0.0865 0.1210
3.52 0.0958 0.0917 0.1256
3.54 0.0944 0.0966 0.1299
3.56 0.0930 0.1009 0.1336
3.58 0.0920 0.1043 0.1368
3.60 0.0917 0.1069 0.1394
3.62 0.0920 0.1088 0.1414
3.64 0.0931 0.1105 0.1430
3.66 0.0953 0.1125 0.1443
3.68 0.0986 0.1152 0.1456
3.70 0.1036 0.1187 0.1471
3.72 0.1105 0.1229 0.1487
3.74 0.1193 0.1273 0.1508
3.76 0.1294 0.1315 0.1533
3.78 0.1398 0.1350 0.1566
3.80 0.1494 0.1379 0.1609
3.82 0.1570 0.1404 0.1664
3.84 0.1617 0.1428 0.1731
3.86 0.1632 0.1456 0.1808
3.88 0.1618 0.1487 0.1890
3.90 0.1586 0.1522 0.1973
3.92 0.1544 0.1557 0.2052
3.94 0.1506 0.1588 0.2126
3.96 0.1479 0.1612 0.2195
3.98 0.1466 0.1627 0.2259
4.00 0.1465 0.1636 0.2322
4.02 0.1472 0.1642 0.2386
4.04 0.1479 0.1651 0.2451
4.06 0.1478 0.1665 0.2521
4.08 0.1466 0.1685 0.2597
4.10 0.1440 0.1709 0.2680
4.12 0.1402 0.1735 0.2770
4.14 0.1357 0.1762 0.2866
4.16 0.1310 0.1790 0.2968
4.18 0.1265 0.1827 0.3075
4.20 0.1226 0.1880 0.3186
4.22 0.1191 0.1957 0.3305
4.24 0.1160 0.2063 0.3431
4.26 0.1127 0.2197 0.3569
4.28 0.1092 0.2352 0.3719
4.30 0.1051 0.2520 0.3881
4.32 0.1006 0.2692 0.4053
4.34 0.0961 0.2865 0.4231
4.36 0.0922 0.3036 0.4408
4.38 0.0895 0.3210 0.4578
4.40 0.0887 0.3390 0.4737
4.42 0.0906 0.3582 0.4885
4.44 0.0960 0.3789 0.5028
4.46 0.1060 0.4012 0.5177
4.48 0.1215 0.4251 0.5344
4.50 0.1437 0.4505 0.5541
4.52 0.1733 0.4777 0.5772
4.54 0.2102 0.5070 0.6035
4.56 0.2532 0.5387 0.6323
4.58 0.3000 0.5732 0.6625
4.60 0.3476 0.6102 0.6933
4.62 0.3923 0.6491 0.7243
4.64 0.4312 0.6890 0.7555
4.66 0.4622 0.7284 0.7876
4.68 0.4844 0.7664 0.8215
4.70 0.4982 0.8026 0.8580
4.72 0.5054 0.8372 0.8974
4.74 0.5089 0.8711 0.9396
4.76 0.5125 0.9058 0.9840
4.78 0.5207 0.9422 1.0297
4.80 0.5387 0.9811 1.0762
4.82 0.5710 1.0225 1.1234
4.84 0.6213 1.0663 1.1715
4.86 0.6908 1.1120 1.2212
4.88 0.7784 1.1596 1.2725
4.90 0.8796 1.2094 1.3247
4.92 0.9878 1.2624 1.3766
4.94 1.0956 1.3193 1.4267
4.96 1.1960 1.3810 1.4736
4.98 1.2850 1.4473 1.5167
5.00 1.3613 1.5174 1.5565
5.02 1.4267 1.5895 1.5936
5.04 1.4842 1.6613 1.6294
5.06 1.5365 1.7303 1.6651
5.08 1.5845 1.7944 1.7016
5.10 1.6274 1.8524 1.7398
5.12 1.6629 1.9041 1.7801
5.14 1.6884 1.9505 1.8230
5.16 1.7031 1.9933 1.8683
5.18 1.7084 2.0345 1.9156
5.20 1.7079 2.0755 1.9638
5.22 1.7067 2.1167 2.0115
5.24 1.7096 2.1570 2.0573
5.26 1.7204 2.1950 2.0998
5.28 1.7409 2.2288 2.1388
5.30 1.7714 2.2580 2.1748
5.32 1.8121 2.2834 2.2091
5.34 1.8633 2.3079 2.2434
5.36 1.9258 2.3352 2.2792
5.38 1.9998 2.3685 2.3176
5.40 2.0840 2.4101 2.3588
5.42 2.1751 2.4600 2.4026
5.44 2.2678 2.5161 2.4480
5.46 2.3567 2.5749 2.4935
5.48 2.4375 2.6324 2.5375
5.50 2.5083 2.6850 2.5784
5.52 2.5697 2.7303 2.6151
5.54 2.6240 2.7678 2.6474
5.56 2.6734 2.7984 2.6762
5.58 2.7191 2.8240 2.7035
5.60 2.7605 2.8465 2.7314
5.62 2.7964 2.8673 2.7620
5.64 2.8265 2.8867 2.7960
5.66 2.8530 2.9047 2.8332
5.68 2.8804 2.9205 2.8721
5.70 2.9138 2.9337 2.9102
5.72 2.9572 2.9443 2.9454
5.74 3.0107 2.9529 2.9760
5.76 3.0708 2.9603 3.0008
5.78 3.1318 2.9683 3.0200
5.80 3.1881 2.9785 3.0346
5.82 3.2368 2.9925 3.0463
5.84 3.2780 3.0111 3.0573
5.86 3.3142 3.0342 3.0699
5.88 3.3480 3.0598 3.0855
5.90 3.3809 3.0851 3.1051
5.92 3.4123 3.1069 3.1286
5.94 3.4407 3.1224 3.1558
5.96 3.4645 3.1302 3.1859
5.98 3.4841 3.1304 3.2183
6.00 3.5019 3.1245 3.2524
6.02 3.5217 3.1149 3.2870
6.04 3.5468 3.1046 3.3203
6.06 3.5784 3.0962 3.3497
6.08 3.6141 3.0916 3.3725
6.10 3.6483 3.0919 3.3860
6.12 3.6734 3.0972 3.3894
6.14 3.6818 3.1069 3.3835
6.16 3.6680 3.1197 3.3710
6.18 3.6304 3.1348 3.3557
6.20 3.5715 3.1511 3.3415
6.22 3.4981 3.1685 3.3315
6.24 3.4198 3.1865 3.3274
6.26 3.3470 3.2049 3.3294
6.28 3.2889 3.2228 3.3366
6.30 3.2514 3.2395 3.3473
6.32 3.2364 3.2539 3.3595
6.34 3.2413 3.2656 3.3712
6.36 3.2606 3.2752 3.3808
6.38 3.2872 3.2836 3.3874
6.40 3.3140 3.2922 3.3907
6.42 3.3351 3.3020 3.3912
6.44 3.3462 3.3136 3.3896
6.46 3.3448 3.3268 3.3870
6.48 3.3300 3.3413 3.3842
6.50 3.3033 3.3569 3.3821
6.52 3.2676 3.3739 3.3814
6.54 3.2278 3.3924 3.3825
6.56 3.1899 3.4126 3.3856
6.58 3.1601 3.4337 3.3906
6.60 3.1434 3.4543 3.3964
6.62 3.1431 3.4727 3.4017
6.64 3.1598 3.4875 3.4048
6.66 3.1914 3.4977 3.4048
6.68 3.2341 3.5034 3.4016
6.70 3.2831 3.5057 3.3966
6.72 3.3339 3.5060 3.3921
6.74 3.3831 3.5061 3.3907
6.76 3.4291 3.5076 3.3944
6.78 3.4709 3.5115 3.4043
6.80 3.5083 3.5181 3.4206
6.82 3.5414 3.5272 3.4429
6.84 3.5705 3.5375 3.4703
6.86 3.5958 3.5478 3.5016
```

Each is summed from zero, a row standing for 0.01 eV on either side, and the table gives the photon energy by which the area reaches each value. Areas are used since the mesh leaves spikes in the curve itself.

| Area under ε₂ from zero (eV) | Reached at rest by (eV) | At 300 K, pattern 1 (eV) | At 300 K, pattern 2 (eV) | Shift (meV) |
| --- | --- | --- | --- | --- |
| 0.01 | 3.345 | 3.149 | 3.243 | −149 ± 47 |
| 0.03 | 3.557 | 3.520 | 3.472 | −61 ± 24 |
| 0.1 | 4.088 | 4.045 | 3.930 | −101 ± 57 |
| 0.3 | 4.858 | 4.646 | 4.502 | −284 ± 72 |
| 1 | 5.334 | 5.180 | 5.121 | −183 ± 29 |
| 3 | 6.032 | 5.929 | 5.906 | −115 ± 12 |

The area in each window, in eV, shows how the motion changes the absorption there.

| Window (eV) | At rest | At 300 K |
| --- | --- | --- |
| 2.5 to 3.0 | 0.0000 | 0.0033 ± 0.0011 |
| 3.0 to 3.5 | 0.0245 | 0.0275 ± 0.0036 |
| 3.5 to 4.0 | 0.0624 | 0.0732 ± 0.0089 |
| 4.0 to 4.5 | 0.0596 | 0.1541 ± 0.0294 |
| 4.5 to 5.0 | 0.2999 | 0.4785 ± 0.0216 |
| 5.0 to 5.5 | 0.9127 | 1.0505 ± 0.0201 |
| 5.5 to 6.0 | 1.5268 | 1.4735 ± 0.0037 |
| 6.0 to 6.5 | 1.7208 | 1.6401 ± 0.0396 |

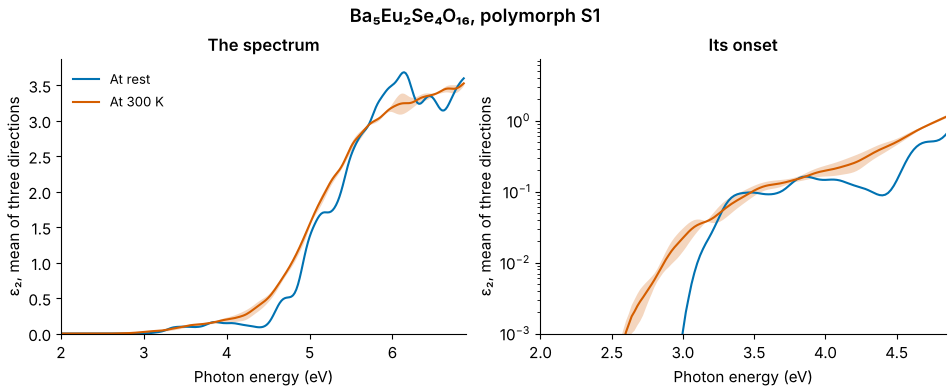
The imaginary part of the permittivity in a supercell of 54 atoms, at rest and displaced as at 300 K, on a linear and a logarithmic scale. The shading spans the two pairs of arrangements. Both curves have the same Gaussian smearing of 0.1 eV.

### Limits

The mesh's least gap at rest is 2.97 eV, against 2.98 eV at the wave vectors where the gap's shift is followed. A mesh this coarse can leave false peaks in either curve, and no finer one was tried.

The smallest areas can follow the smearing's tail and each arrangement's outermost levels, whose least gaps on the mesh are 2.66, 2.40, 2.83 and 2.58 eV. Those depend on the supercell's size, so these shifts aren't the gap's.

Electrons and holes don't interact, the gap is that of r²SCAN+rVV10+U, and spin–orbit coupling, thermal expansion and polar waves longer than the supercell are left out.

The bars are half the difference between two pairs of arrangements, and at least one in the last digit. They cover sampling alone, and two pairs can agree by chance.

The displacements are those of PET-MAD's harmonic phonons, and DFT's restoring work on them is 1.12 times the harmonic one.

### Wall time and hardware

VASP, r²SCAN+rVV10+U with spin, self-consistent density and optical spectrum of a supercell of 54 atoms: 21 min of wall time in one run, on 60 virtual x86-64 CPUs of shared hosts, with one rank on each or on every other one
VASP, r²SCAN+rVV10+U with spin, self-consistent density and optical spectrum of a supercell of 54 atoms: a median of 93.5 min of wall time each (72 to 112 over 4 runs, to the nearest minute), on 16 virtual x86-64 CPUs of shared hosts
